# The orderings of GdMnSbO5 on framework F2

The nominal charges in GdMnSbO5 are Gd +3, Mn +2, Sb +5 and O -2. This lists ways in which its elements can be arranged on one framework, each relaxed, atoms and cell together. These energies come from a learned interatomic potential, not from DFT, and are for static structures at zero pressure.

Framework F2 was taken from state S7. In its cell of 64 atoms, Mn and Gd share sites, which gives 12870 arrangements. With the shared sites taken as alike it has space group P21/c, and 8 symmetry operations map the cell on itself. Symmetry leaves 1638 distinct ones, and all were relaxed.

The mean cell, in Å and degrees: a 7.844, b 7.841, c 12.801, α 89.5, β 89.5, γ 93.0
Its other atoms, in fractional coordinates:
Sb 0.411 0.088 0.097
Sb 0.413 0.589 0.403
Sb 0.587 0.919 0.903
Sb 0.584 0.415 0.598
Sb 0.911 0.585 0.097
Sb 0.914 0.088 0.403
Sb 0.084 0.417 0.901
Sb 0.082 0.914 0.598
O 0.514 0.623 0.260
O 0.378 0.988 0.240
O 0.484 0.381 0.741
O 0.620 0.017 0.760
O 0.179 0.006 0.067
O 0.494 0.146 0.950
O 0.855 0.006 0.549
O 0.495 0.822 0.432
O 0.650 0.131 0.147
O 0.625 0.686 0.865
O 0.315 0.876 0.637
O 0.370 0.350 0.354
O 0.628 0.654 0.648
O 0.682 0.129 0.363
O 0.368 0.319 0.138
O 0.347 0.876 0.855
O 0.506 0.861 0.051
O 0.819 0.999 0.934
O 0.141 0.996 0.450
O 0.502 0.182 0.568
O 0.014 0.122 0.260
O 0.878 0.485 0.240
O 0.980 0.879 0.740
O 0.119 0.521 0.760
O 0.678 0.505 0.067
O 0.993 0.644 0.951
O 0.357 0.509 0.551
O 0.994 0.321 0.432
O 0.151 0.627 0.147
O 0.126 0.186 0.862
O 0.815 0.373 0.635
O 0.872 0.849 0.353
O 0.124 0.153 0.647
O 0.182 0.631 0.363
O 0.872 0.817 0.137
O 0.846 0.376 0.850
O 0.003 0.358 0.048
O 0.317 0.496 0.931
O 0.640 0.496 0.450
O 0.005 0.681 0.565
The shared sites:
1 0.597 0.906 0.588
2 0.091 0.905 0.912
3 0.377 0.649 0.756
4 0.644 0.880 0.255
5 0.621 0.355 0.247
6 0.352 0.125 0.745
7 0.903 0.100 0.089
8 0.401 0.098 0.415
9 0.096 0.408 0.588
10 0.597 0.405 0.911
11 0.875 0.148 0.754
12 0.145 0.377 0.255
13 0.123 0.854 0.246
14 0.851 0.625 0.746
15 0.403 0.598 0.084
16 0.901 0.596 0.413

Each line gives the elements on the shared sites in that order, the space group before relaxing if it isn't P1, the number of arrangements that symmetry makes the same as this one, the relaxed volume in Å³/atom, and the energy in meV per atom above the lowest state of GdMnSbO5 that the search found. These are the 100 lowest of the 1638, in no order.

Gd Mn Mn Mn Gd Gd Mn Mn Mn Mn Gd Gd Gd Gd Gd Mn, ×8, 12.12, +31.6
Gd Mn Gd Mn Mn Gd Mn Mn Mn Mn Gd Gd Gd Gd Gd Mn, ×8, 12.11, +30.1
Mn Gd Gd Gd Mn Gd Mn Mn Mn Mn Mn Gd Gd Gd Gd Mn, P-1, ×4, 12.14, +25.1
Mn Gd Gd Mn Gd Gd Mn Mn Mn Gd Gd Mn Gd Gd Mn Mn, ×4, 12.18, +28.5
Mn Gd Mn Gd Gd Mn Mn Mn Mn Mn Gd Gd Gd Gd Gd Mn, ×8, 12.10, +30.2
Mn Gd Gd Mn Mn Gd Mn Mn Mn Mn Gd Gd Gd Gd Gd Mn, ×8, 12.14, +26.6
Mn Mn Gd Mn Gd Gd Gd Mn Mn Mn Mn Gd Gd Gd Gd Mn, ×8, 12.14, +28.8
Mn Mn Gd Mn Gd Gd Gd Gd Mn Mn Mn Gd Gd Gd Mn Mn, ×8, 12.11, +29.6
Mn Mn Gd Gd Gd Gd Mn Mn Mn Gd Gd Mn Gd Mn Mn Gd, ×8, 12.11, +28.4
Mn Mn Mn Gd Gd Gd Mn Mn Mn Mn Gd Gd Gd Gd Mn Gd, ×8, 12.03, +16.7
Mn Mn Gd Gd Gd Gd Gd Mn Gd Mn Mn Gd Gd Mn Mn Mn, ×8, 12.10, +29.8
Gd Mn Gd Mn Gd Gd Mn Mn Mn Gd Gd Gd Gd Mn Mn Mn, ×8, 12.11, +32.0
Gd Mn Gd Mn Gd Gd Mn Mn Mn Mn Gd Gd Mn Gd Gd Mn, ×8, 12.10, +32.4
Mn Gd Gd Gd Gd Mn Mn Mn Mn Gd Gd Gd Gd Mn Mn Mn, ×4, 12.16, +25.8
Gd Mn Gd Gd Gd Gd Mn Mn Gd Mn Gd Gd Mn Mn Mn Mn, ×8, 12.14, +28.4
Mn Mn Gd Gd Gd Gd Mn Gd Mn Mn Mn Gd Gd Mn Gd Mn, ×8, 12.11, +31.1
Gd Mn Gd Gd Gd Gd Mn Mn Mn Gd Mn Gd Gd Mn Mn Mn, ×8, 12.12, +30.7
Gd Mn Gd Mn Gd Gd Mn Mn Mn Mn Mn Gd Gd Gd Mn Gd, ×8, 12.14, +30.6
Mn Mn Gd Mn Gd Gd Mn Gd Gd Mn Mn Gd Gd Gd Mn Mn, ×8, 12.13, +26.4
Gd Gd Gd Mn Gd Gd Mn Mn Mn Mn Gd Gd Gd Mn Mn Mn, ×8, 12.12, +32.5
Gd Mn Gd Gd Gd Gd Gd Mn Mn Mn Mn Mn Gd Gd Mn Mn, ×8, 12.12, +31.1
Mn Mn Gd Gd Gd Gd Mn Gd Mn Mn Gd Gd Mn Mn Gd Mn, ×8, 12.12, +30.4
Mn Mn Gd Gd Gd Mn Mn Mn Mn Mn Gd Gd Gd Gd Mn Gd, ×8, 12.05, +16.5
Mn Mn Gd Mn Mn Gd Gd Mn Mn Mn Gd Gd Gd Gd Gd Mn, ×8, 12.15, +25.2
Mn Gd Gd Gd Gd Gd Mn Mn Gd Mn Mn Gd Gd Mn Mn Mn, ×8, 12.12, +26.1
Mn Mn Gd Mn Mn Gd Gd Gd Mn Mn Gd Gd Gd Gd Mn Mn, ×8, 12.11, +27.5
Mn Mn Gd Gd Mn Gd Gd Mn Gd Mn Gd Gd Gd Mn Mn Mn, ×8, 12.11, +30.0
Mn Mn Gd Gd Gd Gd Mn Mn Gd Mn Mn Gd Mn Gd Gd Mn, ×8, 12.12, +28.3
Mn Mn Gd Gd Mn Gd Gd Mn Mn Mn Mn Gd Gd Gd Gd Mn, ×8, 12.13, +28.9
Gd Mn Gd Mn Gd Gd Gd Mn Mn Mn Gd Mn Gd Gd Mn Mn, ×8, 12.11, +30.8
Mn Mn Gd Gd Gd Mn Mn Gd Mn Mn Gd Gd Gd Mn Mn Gd, ×4, 12.11, +33.0
Gd Mn Gd Gd Gd Gd Mn Mn Mn Mn Gd Gd Gd Mn Mn Mn, ×8, 12.05, +17.1
Gd Gd Gd Gd Gd Gd Mn Mn Mn Mn Gd Gd Mn Mn Mn Mn, ×8, 12.11, +33.0
Mn Mn Gd Gd Gd Mn Mn Mn Mn Mn Gd Gd Gd Mn Gd Gd, ×8, 12.12, +32.7
Mn Mn Gd Gd Gd Mn Mn Mn Gd Gd Gd Gd Gd Mn Mn Mn, ×8, 12.12, +28.5
Gd Mn Gd Gd Mn Gd Mn Mn Mn Mn Gd Gd Mn Gd Gd Mn, ×8, 12.10, +29.5
Mn Mn Gd Mn Gd Gd Gd Mn Mn Mn Gd Gd Mn Gd Gd Mn, ×8, 12.13, +26.2
Mn Mn Gd Mn Mn Gd Mn Mn Gd Mn Gd Gd Gd Gd Gd Mn, ×8, 12.12, +29.3
Mn Mn Gd Gd Gd Gd Mn Mn Mn Gd Gd Mn Gd Gd Mn Mn, ×8, 12.06, +15.6
Mn Mn Gd Mn Mn Gd Gd Gd Mn Mn Gd Mn Gd Gd Gd Mn, ×8, 12.17, +34.4
Mn Mn Gd Gd Mn Gd Mn Mn Gd Mn Mn Gd Gd Gd Gd Mn, ×8, 12.12, +27.8
Mn Mn Gd Gd Gd Gd Gd Mn Mn Mn Mn Gd Mn Gd Gd Mn, ×8, 12.14, +28.8
Mn Mn Gd Mn Gd Mn Gd Mn Mn Mn Gd Gd Gd Gd Mn Gd, ×8, 12.12, +28.8
Mn Mn Gd Gd Gd Gd Gd Gd Mn Mn Mn Gd Mn Gd Mn Mn, ×8, 12.12, +30.5
Mn Mn Gd Gd Mn Gd Mn Gd Gd Mn Mn Gd Gd Gd Mn Mn, P-1, ×4, 12.12, +27.9
Mn Mn Gd Gd Gd Mn Gd Mn Mn Gd Gd Gd Gd Mn Mn Mn, ×8, 12.15, +27.7
Gd Mn Gd Mn Gd Gd Mn Mn Gd Mn Mn Gd Gd Gd Mn Mn, ×8, 12.15, +28.7
Gd Mn Gd Mn Gd Gd Mn Mn Mn Mn Gd Gd Gd Gd Mn Mn, ×8, 12.05, +17.9
Mn Mn Gd Gd Mn Gd Gd Mn Gd Mn Mn Gd Gd Gd Mn Mn, ×8, 12.10, +31.7
Mn Gd Gd Mn Gd Gd Mn Gd Mn Mn Gd Gd Gd Mn Mn Mn, ×8, 12.11, +28.3
Gd Gd Gd Mn Gd Gd Mn Mn Mn Mn Gd Gd Mn Gd Mn Mn, ×8, 12.09, +34.5
Gd Mn Gd Gd Gd Gd Mn Mn Mn Mn Mn Gd Gd Mn Gd Mn, ×8, 12.12, +30.2
Mn Mn Gd Gd Gd Gd Mn Gd Mn Mn Mn Gd Mn Gd Gd Mn, ×8, 12.11, +31.4
Gd Mn Gd Gd Gd Gd Gd Mn Mn Mn Gd Mn Gd Mn Mn Mn, ×8, 12.11, +30.7
Mn Gd Gd Mn Gd Gd Mn Mn Mn Mn Gd Gd Gd Mn Gd Mn, P-1, ×4, 12.17, +25.9
Mn Gd Gd Gd Gd Mn Mn Mn Mn Mn Gd Gd Gd Gd Mn Mn, ×8, 12.06, +15.2
Mn Mn Gd Mn Mn Gd Gd Mn Gd Mn Gd Gd Gd Gd Mn Mn, ×8, 12.10, +30.4
Gd Mn Gd Gd Gd Gd Mn Mn Mn Mn Mn Gd Gd Gd Mn Mn, ×8, 12.06, +16.4
Mn Gd Gd Mn Gd Gd Mn Mn Gd Mn Mn Gd Gd Gd Mn Mn, ×8, 12.12, +27.0
Mn Mn Gd Gd Mn Gd Gd Gd Mn Mn Gd Gd Gd Mn Mn Mn, ×8, 12.10, +30.4
Gd Mn Gd Gd Mn Gd Gd Mn Mn Mn Gd Gd Mn Gd Mn Mn, ×8, 12.14, +28.9
Mn Mn Gd Mn Gd Gd Mn Gd Mn Mn Gd Gd Mn Gd Gd Mn, ×8, 12.13, +29.4
Mn Mn Gd Gd Gd Gd Mn Mn Gd Gd Gd Mn Gd Mn Mn Mn, ×8, 12.11, +28.6
Mn Mn Gd Mn Gd Mn Gd Mn Mn Gd Gd Gd Gd Gd Mn Mn, ×8, 12.13, +27.0
Gd Gd Gd Mn Mn Gd Mn Mn Mn Mn Gd Gd Gd Gd Mn Mn, ×8, 12.14, +31.7
Mn Mn Gd Gd Mn Gd Mn Gd Mn Mn Mn Gd Gd Gd Gd Mn, ×8, 12.11, +28.5
Mn Mn Gd Gd Gd Mn Gd Mn Mn Mn Gd Gd Gd Mn Mn Gd, ×8, 12.12, +32.1
Gd Gd Gd Gd Mn Gd Mn Mn Mn Mn Mn Gd Gd Gd Mn Mn, ×8, 12.12, +27.9
Mn Mn Gd Gd Gd Gd Gd Gd Mn Mn Gd Gd Mn Mn Mn Mn, ×8, 12.11, +29.3
Gd Mn Gd Gd Gd Gd Mn Mn Mn Mn Mn Mn Gd Gd Gd Mn, ×8, 12.11, +28.4
Mn Mn Gd Gd Mn Gd Mn Mn Gd Mn Gd Gd Gd Mn Gd Mn, ×8, 12.12, +27.3
Mn Mn Gd Gd Gd Gd Gd Mn Mn Mn Gd Gd Mn Mn Gd Mn, ×8, 12.14, +28.2
Mn Mn Mn Gd Mn Gd Gd Mn Mn Gd Gd Gd Gd Gd Mn Mn, ×8, 12.14, +29.6
Mn Gd Gd Mn Gd Mn Gd Mn Mn Mn Gd Gd Gd Gd Mn Mn, P-1, ×4, 12.15, +33.4
Mn Gd Mn Gd Gd Gd Mn Mn Mn Gd Mn Gd Gd Gd Mn Mn, ×4, 12.14, +25.6
Mn Mn Gd Mn Gd Gd Gd Mn Gd Mn Mn Gd Gd Gd Mn Mn, ×8, 12.11, +28.9
Gd Mn Gd Gd Gd Gd Gd Mn Mn Mn Mn Gd Mn Gd Mn Mn, ×8, 12.12, +30.0
Gd Mn Gd Gd Mn Gd Mn Mn Gd Mn Mn Gd Gd Gd Mn Mn, ×8, 12.15, +28.0
Mn Mn Gd Gd Gd Gd Gd Gd Mn Mn Mn Gd Gd Mn Mn Mn, ×8, 12.06, +33.2
Mn Mn Mn Gd Gd Gd Mn Mn Gd Gd Mn Gd Gd Gd Mn Mn, ×8, 12.13, +28.2
Mn Mn Mn Gd Gd Gd Mn Mn Mn Gd Gd Gd Gd Gd Mn Mn, ×8, 12.06, +14.5
Mn Gd Gd Gd Mn Gd Mn Mn Mn Mn Gd Gd Gd Mn Gd Mn, ×8, 12.14, +26.5
Mn Mn Gd Gd Gd Mn Mn Gd Gd Mn Gd Mn Gd Gd Mn Mn, P-1, ×4, 12.14, +33.9
Gd Mn Gd Mn Mn Gd Mn Mn Gd Mn Gd Gd Gd Gd Mn Mn, ×8, 12.13, +32.5
Gd Mn Gd Gd Mn Gd Mn Mn Mn Mn Gd Gd Gd Mn Gd Mn, ×8, 12.12, +28.5
Gd Mn Mn Gd Gd Gd Mn Mn Mn Mn Gd Gd Gd Mn Gd Mn, ×8, 12.13, +31.0
Gd Mn Mn Gd Gd Gd Gd Mn Mn Mn Mn Gd Gd Gd Mn Mn, ×8, 12.11, +30.3
Gd Mn Gd Gd Gd Gd Mn Mn Mn Mn Mn Gd Gd Mn Mn Gd, ×8, 12.14, +32.1
Gd Mn Gd Gd Mn Gd Mn Mn Mn Mn Gd Mn Gd Gd Gd Mn, ×8, 12.10, +28.0
Gd Mn Gd Gd Mn Gd Gd Mn Mn Mn Mn Gd Gd Gd Mn Mn, ×8, 12.13, +31.4
Mn Mn Gd Gd Gd Gd Mn Gd Gd Mn Mn Gd Gd Mn Mn Mn, ×8, 12.11, +27.4
Gd Mn Gd Gd Gd Gd Mn Mn Gd Mn Mn Gd Mn Gd Mn Mn, ×8, 12.15, +27.7
Mn Mn Gd Mn Mn Gd Gd Gd Mn Mn Gd Gd Mn Gd Gd Mn, ×8, 12.18, +33.3
Gd Mn Gd Gd Gd Mn Mn Mn Mn Mn Gd Gd Gd Mn Mn Gd, ×8, 12.13, +30.4
Gd Mn Gd Mn Gd Gd Mn Mn Gd Mn Gd Gd Mn Gd Mn Mn, ×8, 12.12, +30.9
Gd Gd Gd Mn Gd Gd Mn Mn Mn Mn Mn Gd Gd Gd Mn Mn, ×8, 12.12, +30.0
Mn Gd Mn Gd Gd Gd Mn Mn Mn Mn Gd Mn Gd Gd Gd Mn, ×8, 12.12, +30.6
Mn Mn Gd Gd Gd Gd Mn Mn Mn Mn Gd Gd Gd Gd Mn Mn, P21/c, ×1, 11.99, 0.0
Gd Mn Gd Gd Gd Gd Mn Mn Mn Mn Gd Gd Mn Mn Gd Mn, ×8, 12.11, +31.1
Mn Gd Gd Gd Gd Mn Mn Mn Gd Mn Gd Gd Mn Gd Mn Mn, ×8, 12.12, +31.0

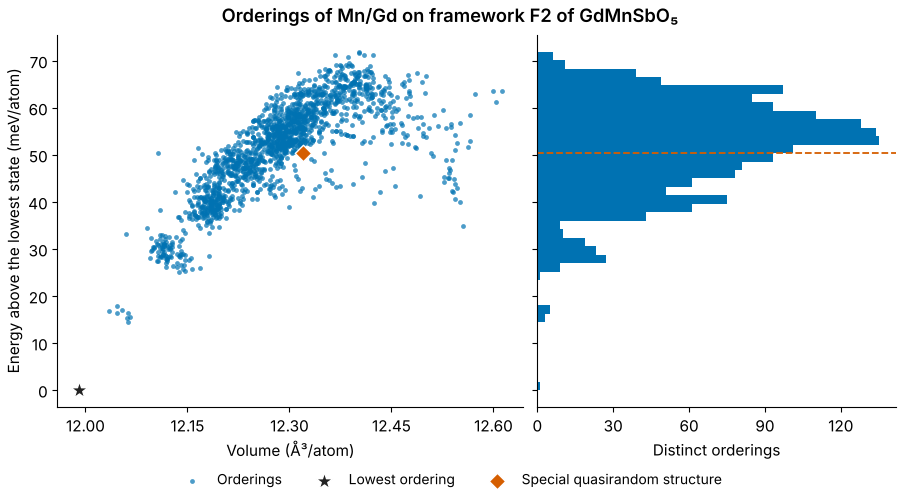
The 1,638 distinct orderings of Mn/Gd in the 64-atom cell of framework F2 lie from 0.0 to +71.9 meV/atom once relaxed. The special quasirandom structure lies at +50.4. The mean over all arrangements is +51.6.
